# Inelastic neutron scattering: KV12Ag2Au9O36, polymorph S529

The nominal charges in KV12Ag2Au9O36 are K +1, V +5, Ag +1, Au +1 and O -2.

The phonons here are calculated in the learned interatomic potential that was used for the structure search.

A neutron that creates a phonon loses that phonon's energy, so the scattering at each momentum transfer Q maps the spectrum. For one mode of angular frequency ω and eigenvector e, the strength is |Σ b·exp(−Q·U·Q/2)·(Q·e)/√m|²·(n + 1)·ħ/(2ω). Σ runs over the primitive cell's N atoms, b is the natural element's coherent scattering length in pymatgen's table, U the atom's mean square displacement, m its mass and n the mode's occupation. The dynamical matrix is taken at Q with the atoms' positions in its phases, so e already holds the phase factor through which the atoms interfere. S(Q, E) is the sum of the strengths in an energy bin, averaged over the directions of Q, and divided by N and by the bin's width. Modes under 0.1 THz are left out.

## Polymorph S529

The phonons are the learned potential's, from a supercell of 2760 atoms. In each of 40 shells of Q, 0.25 1/Å thick, 100 vectors were drawn at random. The table gives S(Q, E) in thousandths of fm² per meV and atom, averaged over ranges of Q in 1/Å. Empty rows are skipped. Below the optical modes the scattering comes from few of the vectors, and is the least sure. Warming fills the low modes, but its thermal factor also weakens every one-phonon line, so the warm spectrum can lie under the cold one at high energies.

| Energy (meV) | 20 K, Q 0 to 2 | 20 K, Q 2 to 4 | 20 K, Q 4 to 6 | 20 K, Q 6 to 8 | 20 K, Q 8 to 10 | 300 K, Q 2 to 10 |
| --- | --- | --- | --- | --- | --- | --- |
| 0.0 to 2.6 | 1.9 | 44.2 | 118.9 | 242.1 | 294.5 | 608.1 |
| 2.6 to 5.3 | 3.3 | 58.8 | 141.0 | 267.8 | 337.2 | 462.9 |
| 5.3 to 7.9 | 3.1 | 37.9 | 97.8 | 179.5 | 225.9 | 213.1 |
| 7.9 to 10.5 | 3.7 | 36.8 | 94.6 | 171.4 | 231.4 | 160.6 |
| 10.5 to 13.1 | 2.5 | 28.4 | 72.3 | 126.5 | 168.1 | 95.2 |
| 13.1 to 15.8 | 2.0 | 22.3 | 59.1 | 98.2 | 137.6 | 63.6 |
| 15.8 to 18.4 | 1.5 | 16.9 | 43.3 | 72.2 | 96.1 | 41.6 |
| 18.4 to 21.0 | 1.2 | 15.3 | 37.6 | 66.1 | 88.9 | 34.4 |
| 21.0 to 23.6 | 1.7 | 17.0 | 41.3 | 72.8 | 99.6 | 33.7 |
| 23.6 to 26.3 | 1.6 | 13.1 | 33.1 | 53.5 | 74.0 | 23.7 |
| 26.3 to 28.9 | 1.7 | 14.8 | 36.2 | 59.4 | 80.5 | 24.4 |
| 28.9 to 31.5 | 2.3 | 16.4 | 40.9 | 70.7 | 94.3 | 27.2 |
| 31.5 to 34.1 | 1.9 | 12.3 | 30.4 | 50.6 | 69.1 | 19.3 |
| 34.1 to 36.8 | 2.1 | 11.7 | 28.7 | 51.0 | 66.8 | 18.4 |
| 36.8 to 39.4 | 2.6 | 12.9 | 30.3 | 52.8 | 72.9 | 19.4 |
| 39.4 to 42.0 | 3.4 | 14.7 | 34.2 | 60.4 | 84.8 | 21.8 |
| 42.0 to 44.6 | 0.6 | 2.7 | 5.9 | 11.1 | 15.0 | 3.8 |
| 44.6 to 47.3 | 0.5 | 2.1 | 4.9 | 8.5 | 12.4 | 2.7 |
| 55.1 to 57.8 | 0.4 | 2.3 | 5.4 | 9.3 | 13.2 | 3.1 |
| 57.8 to 60.4 | 0.7 | 4.3 | 10.3 | 16.1 | 25.2 | 5.8 |
| 60.4 to 63.0 | 0.4 | 2.3 | 6.3 | 9.6 | 14.7 | 3.3 |
| 63.0 to 65.6 | 0.4 | 2.4 | 5.6 | 9.0 | 14.5 | 3.1 |
| 65.6 to 68.3 | 0.8 | 4.0 | 11.0 | 18.2 | 28.9 | 6.0 |
| 68.3 to 70.9 | 0.9 | 3.5 | 9.7 | 16.9 | 26.0 | 5.4 |
| 76.1 to 78.8 | 0.0 | 0.6 | 1.3 | 2.9 | 3.3 | 1.0 |
| 78.8 to 81.4 | 0.0 | 0.8 | 2.3 | 4.4 | 5.5 | 1.6 |
| 81.4 to 84.0 | 0.0 | 0.4 | 0.9 | 1.6 | 2.9 | 0.7 |
| 84.0 to 86.6 | 0.0 | 0.5 | 1.4 | 2.6 | 3.3 | 0.9 |
| 86.6 to 89.3 | 0.0 | 0.5 | 1.3 | 2.3 | 3.4 | 0.8 |
| 89.3 to 91.9 | 0.0 | 0.5 | 1.4 | 2.5 | 3.7 | 0.9 |
| 91.9 to 94.5 | 0.1 | 0.6 | 1.7 | 2.8 | 3.7 | 1.0 |
| 94.5 to 97.1 | 0.1 | 1.1 | 2.4 | 4.7 | 6.3 | 1.6 |
| 97.1 to 99.8 | 0.1 | 1.0 | 3.1 | 4.3 | 6.9 | 1.7 |
| 99.8 to 102.4 | 0.1 | 0.9 | 2.7 | 4.7 | 6.8 | 1.6 |
| 102.4 to 105.0 | 0.2 | 1.3 | 3.5 | 5.8 | 8.1 | 1.9 |
| 105.0 to 107.6 | 0.5 | 2.4 | 6.3 | 10.4 | 14.9 | 3.5 |
| 107.6 to 110.3 | 0.7 | 3.3 | 7.3 | 13.6 | 19.4 | 4.5 |
| 110.3 to 112.9 | 0.1 | 0.5 | 1.3 | 2.1 | 2.9 | 0.7 |
| 112.9 to 115.5 | 0.0 | 0.0 | 0.0 | 0.0 | 0.0 | 0.0 |
| 115.5 to 118.1 | 0.1 | 0.5 | 1.3 | 2.2 | 3.2 | 0.7 |
| 118.1 to 120.8 | 0.1 | 0.7 | 1.8 | 3.0 | 4.8 | 1.0 |
| 120.8 to 123.4 | 0.5 | 2.4 | 5.9 | 9.9 | 15.2 | 3.2 |
| 123.4 to 126.0 | 0.4 | 2.5 | 6.3 | 10.7 | 17.3 | 3.5 |
| 126.0 to 128.6 | 0.2 | 0.9 | 2.6 | 4.4 | 6.6 | 1.4 |
| 128.6 to 131.3 | 0.1 | 0.4 | 1.0 | 1.6 | 2.7 | 0.5 |
| 131.3 to 133.9 | 0.0 | 0.0 | 0.0 | 0.0 | 0.0 | 0.0 |

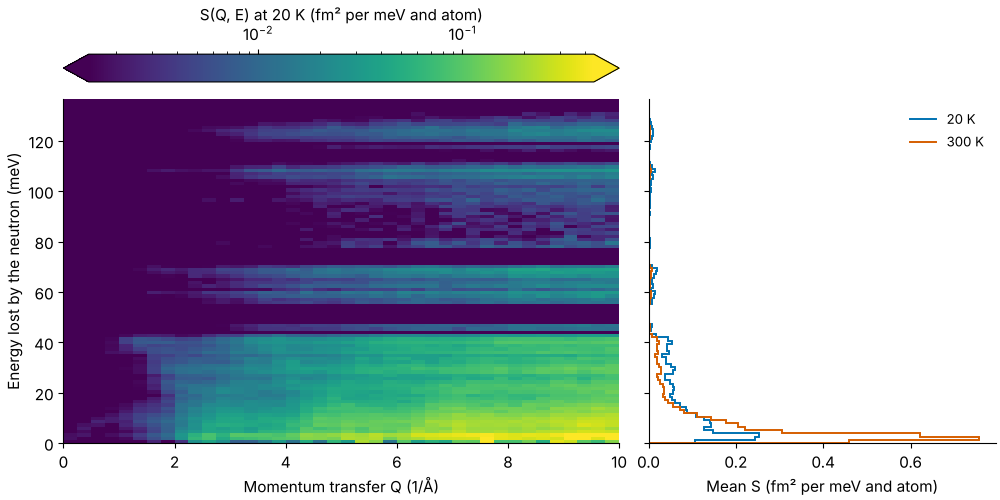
The coherent one-phonon scattering by a powder of S529 at 20 K (left, on a logarithmic scale), and its mean over Q from 2 to 10 1/Å at two temperatures (right). The speckle comes from sampling 100 vectors in each shell of Q.

These are the peaks of the mean spectrum at 20 K. A peak is a bin, 1.31 meV wide, that stands over three combined standard errors above the dip between it and any higher one. The search starts after the first bin that lies wholly above 0.1 THz, and at most the ten highest are listed. The spectrum is highest at 3.3 meV, with S = 0.2540 ±0.0053, but that bin doesn't pass this test, so the table omits it.

| Energy (meV) | THz | S (fm² per meV and atom) | Standard error of S over ten batches of directions |
| --- | --- | --- | --- |
| 7.2 | 1.75 | 0.1425 | ±0.0033 |
| 21.7 | 5.24 | 0.0585 | ±0.0008 |
| 29.5 | 7.14 | 0.0600 | ±0.0006 |
| 36.1 | 8.73 | 0.0478 | ±0.0007 |
| 40.0 | 9.68 | 0.0528 | ±0.0004 |
| 59.7 | 14.44 | 0.0153 | ±0.0005 |
| 62.4 | 15.08 | 0.0111 | ±0.0004 |
| 68.9 | 16.66 | 0.0199 | ±0.0003 |
| 108.3 | 26.19 | 0.0147 | ±0.0003 |
| 124.0 | 29.99 | 0.0105 | ±0.0003 |

## Limits

As a test, six supercells were drawn from the harmonic phonons' own distribution of displacements, with zero-point motion. This is the rms force that the harmonic constants miss in them, as a share of the whole, at the first of 100, 300 and 600 K where it passes 40%. The test's supercell is smaller than the phonons', and has harmonic constants of its own. A large share need not shift an element's mean frequency much.

| T (K) | All atoms of S529 | O | K | V | Ag | Au |
| --- | --- | --- | --- | --- | --- | --- |
| 100 | 19% | 19% | 26% | 18% | 44% | 21% |
| 600 | 41% | 43% | 58% | 35% | 78% | 43% |

The bars cover the sampling alone. Incoherent scattering, absorption, scattering by several phonons and the modes' widths are left out, as is which Q and E an instrument can reach. For these phonons DFT's structure of S529 was relaxed afresh in the learned potential, which changed it by 1.8% in volume and up to 0.41 Å in an atom's place. The phonons are those of the result, which can differ from the search's structure too. With the force constants interpolated between the supercell's own wave vectors, S529 has imaginary modes down to 0.24i THz, which are left out of any sum that meets them. At q = (−1/6, −1/6, 0) in the conventional cell's reciprocal axes, interpolation gives 0.24i THz, and a supercell that holds that wave vector gives 0.17 THz. So that mode is an artefact of the interpolation. In S529 41% of the rms force at 600 K isn't harmonic, so its values at that temperature and above are rough. For Ag in S529 44% of the rms force isn't harmonic at 100 K, so that element's motion is rough from there. No separate long-range electric term is added to the phonons, so the splitting of longitudinal from transverse optical modes is missing at Γ and rough near it.

Further known sources of error: the form of the fit or interpolation.
